# The statistical mechanics of Na9CaCu9Hg6Pd2Br36

The nominal charges in Na9CaCu9Hg6Pd2Br36 are Na +1, Ca +2, Cu +1, Hg +2, Pd +2 and Br -1. This works out the orderings within each of its polymorphs, which polymorph is lowest at each temperature, and whether it would split into other compounds. These energies come from a learned interatomic potential, not from DFT, and are for static structures at zero pressure. Heights are in meV per atom above the lowest state that the search found. A structure is given by its space group, its conventional cell in Å and degrees, and one atom of each site, with its Wyckoff position and fractional coordinates. Wave vectors and meshes refer to the primitive cell that was calculated, which isn't always the one printed. An atom's neighbours are those within 1.2 times the distance of its nearest, with each distance scaled by the two atoms' covalent radii, and any within the sum of those radii.

## Exchanges

The energy in eV to exchange two atoms and relax, from the cheapest to the dearest exchange tried:
In S1, in a cell of 63 atoms: Na with Ca, 0.13 to 0.53; Na with Cu, 0.20 to 0.58; Na with Pd, 0.57 to 1.32; Na with Hg, 0.25 to 0.91; Ca with Cu, 0.39 to 0.89; Ca with Pd, 0.82 to 1.02; Ca with Hg, 0.32 to 1.00; Cu with Pd, 0.62 to 1.32; Cu with Hg, 0.11 to 0.99; Pd with Hg, 0.43 to 1.26.
In S3, in a cell of 63 atoms: Na with Ca, 0.20 to 0.46; Na with Cu, 0.05 to 0.45; Na with Pd, 1.10 to 1.45; Na with Hg, 0.53 to 1.13; Ca with Cu, 0.41 to 0.76; Ca with Pd, 0.89 to 1.10; Ca with Hg, 0.33 to 1.13; Cu with Pd, 0.95 to 1.32; Cu with Hg, 0.12 to 0.88; Pd with Hg, 0.35 to 1.03.
In S5, in a cell of 63 atoms: Na with Ca, 0.15 to 0.46; Na with Cu, 0.01 to 0.59; Na with Pd, 1.07 to 1.33; Na with Hg, 0.35 to 1.33; Ca with Cu, 0.41 to 0.73; Ca with Pd, 0.85 to 0.95; Ca with Hg, 0.32 to 0.97; Cu with Pd, 0.97 to 1.31; Cu with Hg, 0.07 to 0.69; Pd with Hg, 0.33 to 1.12.
In S4532, in a cell of 63 atoms: Na with Ca, 0.02 to 0.56; Na with Cu, -0.22 to -0.05; Na with Pd, -0.53 to 0.22; Na with Hg, -0.46 to 0.91; Ca with Cu, -0.35 to 0.81; Ca with Pd, -0.04 to 0.30; Ca with Hg, -0.10 to 0.82; Cu with Pd, -0.37 to 1.26; Cu with Hg, -0.18 to 0.42; Pd with Hg, -0.60 to 0.51.

## Framework F1

Framework F1 was taken from state S1. In its cell of 63 atoms, Ca, Pd and Hg share sites, which gives 252 arrangements. With the shared sites taken as alike it has space group P1, and 1 symmetry operations map the cell on itself. Symmetry leaves 252 distinct ones, and all were relaxed. In 39 the atoms left the framework as they relaxed.

The lowest ordering of F1:
P1; a 11.846, b 12.323, c 14.325, α 106.3, β 105.4, γ 110.0
Na 0.877 0.072 0.853
Na 0.712 0.563 0.505
Na 0.385 0.582 0.846
Na 0.711 0.897 0.508
Na 0.726 0.230 0.513
Na 0.893 0.729 0.852
Na 0.554 0.062 0.174
Na 0.232 0.094 0.526
Na 0.568 0.410 0.182
Ca 0.541 0.734 0.183
Cu 0.896 0.475 0.012
Cu 0.240 0.801 0.685
Cu 0.540 0.179 0.883
Cu 0.426 0.252 0.322
Cu 0.198 0.805 0.210
Cu 0.350 0.545 0.460
Cu 0.211 0.458 0.214
Cu 0.172 0.114 0.195
Cu 0.189 0.696 0.950
Hg 0.176 0.388 0.947
Hg 0.563 0.401 0.698
Hg 0.918 0.894 0.325
Hg 0.912 0.228 0.334
Hg 0.981 0.604 0.360
Hg 0.203 0.050 0.943
Pd 0.552 0.068 0.686
Pd 0.550 0.732 0.677
Br 0.011 0.994 0.007
Br 0.770 0.134 0.682
Br 0.465 0.772 0.521
Br 0.975 0.977 0.520
Br 0.004 0.338 0.026
Br 0.779 0.476 0.681
Br 0.483 0.124 0.537
Br 0.989 0.322 0.528
Br 0.028 0.684 0.027
Br 0.772 0.805 0.678
Br 0.446 0.410 0.480
Br 0.999 0.667 0.547
Br 0.326 0.650 0.669
Br 0.135 0.829 0.360
Br 0.823 0.483 0.169
Br 0.309 0.668 0.220
Br 0.336 0.013 0.696
Br 0.102 0.124 0.338
Br 0.773 0.780 0.133
Br 0.326 0.018 0.221
Br 0.340 0.337 0.698
Br 0.123 0.463 0.347
Br 0.794 0.133 0.141
Br 0.302 0.311 0.179
Br 0.659 0.321 0.343
Br 0.431 0.480 0.014
Br 0.116 0.147 0.812
Br 0.665 0.385 0.897
Br 0.655 0.656 0.340
Br 0.428 0.802 0.020
Br 0.112 0.481 0.811
Br 0.631 0.689 0.833
Br 0.661 0.986 0.341
Br 0.455 0.155 0.018
Br 0.143 0.810 0.825
Br 0.621 0.019 0.841
Na has 6 Br at 2.82–3.09 Å; Ca has 6 Br at 2.81–2.94 Å; Cu has 3 or 4 Br at 2.36–2.70 Å; Hg has 2 to 4 Br at 2.45–2.92 Å (uncounted ones from 2.94); Pd has 4 Br at 2.44–2.47 Å.
Volume 27.42 Å³/atom. Energy 0.0 meV/atom.

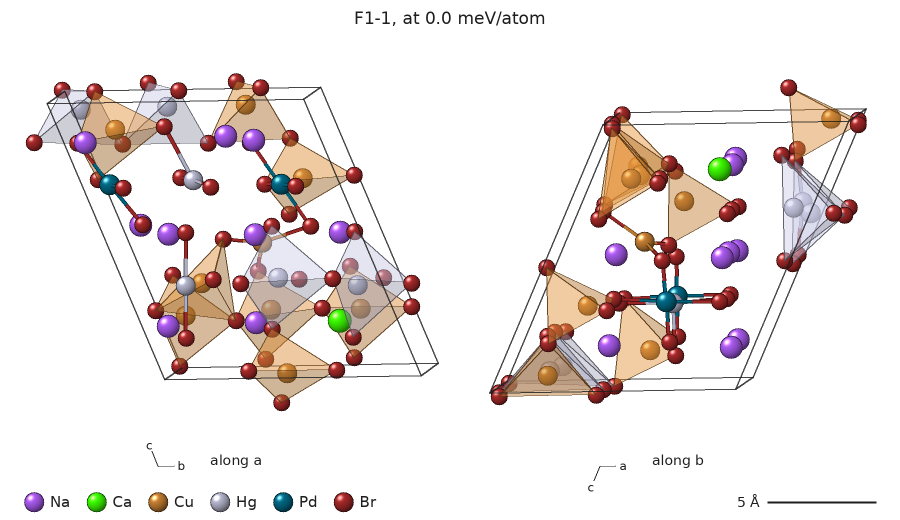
F1-1, at 0.0 meV/atom, seen along a (left) and along b (right), with its conventional cell outlined. Polyhedra are drawn round Cu and Hg where four to nine neighbours enclose it, and the bonds of Na and Ca are left out.

The special quasirandom structure of F1, relaxed:
P1; a 11.889, b 12.273, c 14.126, α 104.7, β 108.0, γ 108.8
Na 0.960 0.769 0.849
Na 0.778 0.926 0.500
Na 0.460 0.265 0.855
Na 0.796 0.610 0.507
Na 0.785 0.279 0.509
Na 0.946 0.112 0.851
Na 0.616 0.107 0.171
Na 0.297 0.434 0.524
Na 0.595 0.757 0.166
Ca 0.130 0.947 0.685
Cu 0.125 0.539 0.014
Cu 0.492 0.890 0.702
Cu 0.328 0.719 0.852
Cu 0.905 0.056 0.327
Cu 0.986 0.406 0.202
Cu 0.226 0.986 0.501
Cu 0.975 0.738 0.181
Cu 0.051 0.137 0.190
Cu 0.794 0.291 0.994
Hg 0.111 0.608 0.651
Hg 0.733 0.540 0.906
Hg 0.138 0.307 0.710
Hg 0.439 0.437 0.328
Hg 0.422 0.100 0.329
Hg 0.350 0.740 0.359
Pd 0.643 0.454 0.180
Pd 0.767 0.926 0.005
Br 0.989 0.002 0.011
Br 0.897 0.533 0.682
Br 0.055 0.718 0.514
Br 0.548 0.543 0.526
Br 0.002 0.668 0.014
Br 0.899 0.197 0.676
Br 0.045 0.371 0.520
Br 0.540 0.191 0.525
Br 0.020 0.345 0.034
Br 0.876 0.862 0.679
Br 0.041 0.033 0.495
Br 0.546 0.875 0.542
Br 0.378 0.028 0.678
Br 0.211 0.522 0.352
Br 0.344 0.693 0.169
Br 0.890 0.552 0.218
Br 0.370 0.682 0.690
Br 0.246 0.219 0.346
Br 0.382 0.361 0.135
Br 0.898 0.208 0.229
Br 0.354 0.351 0.695
Br 0.201 0.873 0.328
Br 0.343 0.012 0.134
Br 0.854 0.870 0.163
Br 0.694 0.020 0.342
Br 0.582 0.528 0.018
Br 0.687 0.679 0.811
Br 0.220 0.534 0.880
Br 0.684 0.669 0.327
Br 0.611 0.245 0.040
Br 0.701 0.317 0.819
Br 0.205 0.175 0.854
Br 0.680 0.360 0.333
Br 0.551 0.864 0.009
Br 0.696 0.013 0.869
Br 0.218 0.859 0.851
Na has 6 Br at 2.80–3.13 Å; Ca has 6 Br at 2.82–3.14 Å; Cu has 3 or 4 Br at 2.34–2.61 Å; Hg has 2 to 5 Br at 2.42–2.97 Å (uncounted ones from 2.94); Pd has 4 or 6 Br at 2.46–2.73 Å.
Volume 27.10 Å³/atom. Energy +20.8 meV/atom.

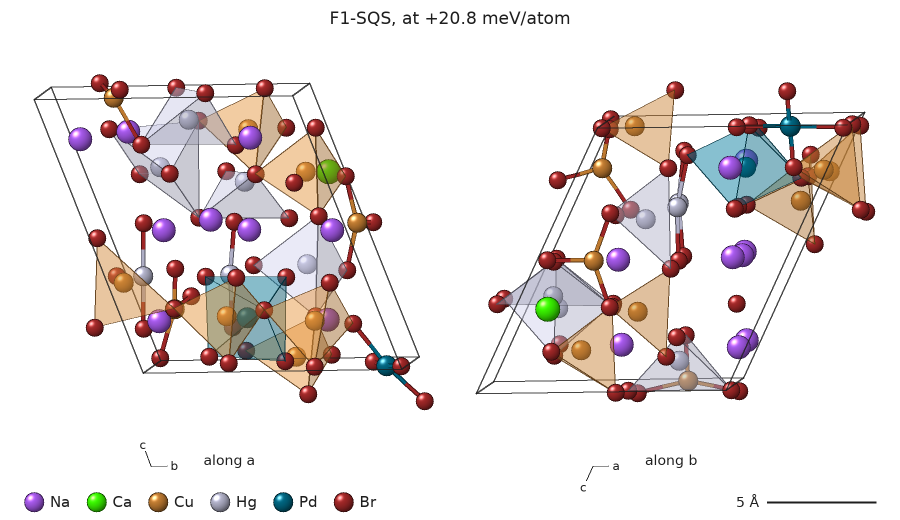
F1-SQS, at +20.8 meV/atom, seen along a (left) and along b (right), with its conventional cell outlined. Polyhedra are drawn round Cu, Hg and Pd where four to nine neighbours enclose it, and the bonds of Na and Ca are left out.

## Framework F2

Framework F2 was taken from state S3. In its cell of 63 atoms, Ca, Pd and Hg share sites, which gives 252 arrangements. With the shared sites taken as alike it has space group P1, and 1 symmetry operations map the cell on itself. Symmetry leaves 252 distinct ones, and all were relaxed. In 31 the atoms left the framework as they relaxed.

The lowest ordering of F2:
P1; a 11.873, b 12.357, c 14.314, α 106.1, β 105.8, γ 110.5
Na 0.889 0.090 0.859
Na 0.713 0.573 0.515
Na 0.390 0.565 0.846
Na 0.248 0.770 0.538
Na 0.724 0.907 0.515
Na 0.720 0.231 0.511
Na 0.886 0.728 0.853
Na 0.563 0.074 0.183
Na 0.550 0.411 0.176
Ca 0.556 0.738 0.189
Cu 0.882 0.450 0.978
Cu 0.547 0.185 0.893
Cu 0.212 0.127 0.672
Cu 0.419 0.261 0.317
Cu 0.247 0.840 0.251
Cu 0.317 0.522 0.493
Cu 0.192 0.462 0.203
Cu 0.186 0.389 0.946
Cu 0.162 0.122 0.196
Hg 0.545 0.368 0.674
Hg 0.962 0.925 0.338
Hg 0.924 0.238 0.337
Hg 0.912 0.572 0.347
Hg 0.191 0.692 0.963
Hg 0.199 0.042 0.940
Pd 0.552 0.075 0.689
Pd 0.559 0.734 0.681
Br 0.009 0.997 0.007
Br 0.767 0.140 0.681
Br 0.478 0.765 0.518
Br 0.988 0.985 0.532
Br 0.017 0.350 0.016
Br 0.777 0.474 0.682
Br 0.468 0.118 0.535
Br 0.989 0.329 0.530
Br 0.015 0.683 0.035
Br 0.783 0.816 0.688
Br 0.451 0.418 0.483
Br 0.989 0.659 0.541
Br 0.334 0.647 0.669
Br 0.124 0.810 0.357
Br 0.800 0.469 0.154
Br 0.318 0.678 0.218
Br 0.339 0.014 0.705
Br 0.124 0.149 0.353
Br 0.792 0.800 0.147
Br 0.322 0.022 0.215
Br 0.322 0.332 0.675
Br 0.125 0.482 0.350
Br 0.800 0.138 0.144
Br 0.296 0.319 0.182
Br 0.655 0.327 0.345
Br 0.427 0.489 0.020
Br 0.132 0.161 0.822
Br 0.653 0.386 0.889
Br 0.670 0.662 0.346
Br 0.443 0.812 0.020
Br 0.117 0.472 0.813
Br 0.634 0.694 0.839
Br 0.665 0.991 0.344
Br 0.454 0.155 0.021
Br 0.130 0.804 0.821
Br 0.629 0.030 0.845
Na has 6 Br at 2.82–3.32 Å; Ca has 6 Br at 2.84–2.96 Å; Cu has 3 or 4 Br at 2.37–2.80 Å; Hg has 2 to 5 Br at 2.43–2.98 Å (uncounted ones from 3.04); Pd has 4 Br at 2.44–2.47 Å.
Volume 27.38 Å³/atom. Energy +1.2 meV/atom.

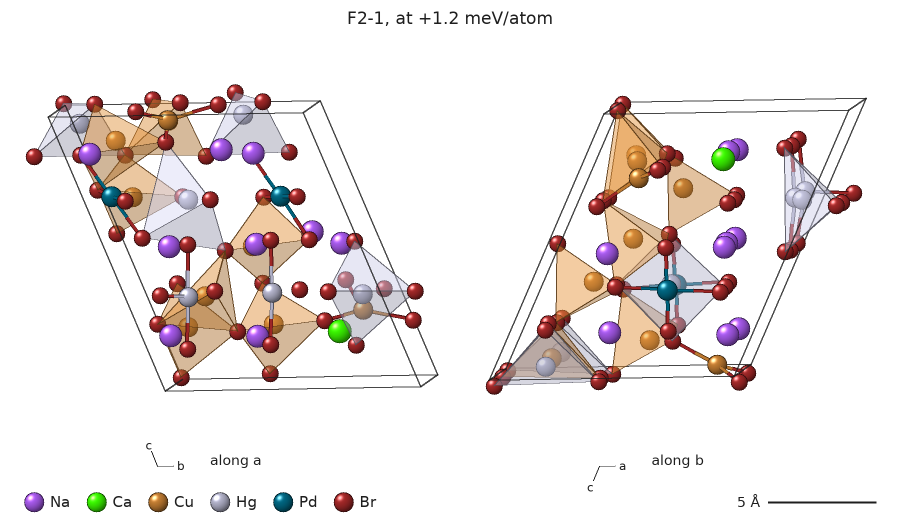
F2-1, at +1.2 meV/atom, seen along a (left) and along b (right), with its conventional cell outlined. Polyhedra are drawn round Cu and Hg where four to nine neighbours enclose it, and the bonds of Na and Ca are left out.

The special quasirandom structure of F2, relaxed:
P1; a 12.057, b 12.255, c 14.235, α 106.1, β 105.5, γ 111.0
Na 0.975 0.766 0.870
Na 0.800 0.937 0.513
Na 0.463 0.273 0.849
Na 0.289 0.759 0.528
Na 0.780 0.593 0.512
Na 0.773 0.259 0.522
Na 0.958 0.115 0.851
Na 0.597 0.079 0.169
Na 0.617 0.754 0.177
Ca 0.124 0.281 0.671
Cu 0.101 0.532 0.989
Cu 0.339 0.698 0.856
Cu 0.467 0.546 0.670
Cu 0.902 0.056 0.332
Cu 0.996 0.398 0.251
Cu 0.348 0.071 0.522
Cu 0.000 0.737 0.218
Cu 0.757 0.552 0.940
Cu 0.022 0.060 0.193
Hg 0.637 0.459 0.181
Hg 0.105 0.615 0.690
Hg 0.378 0.413 0.331
Hg 0.412 0.792 0.335
Hg 0.775 0.266 0.962
Hg 0.732 0.889 0.936
Pd 0.122 0.944 0.678
Pd 0.440 0.195 0.332
Br 0.990 0.004 0.006
Br 0.866 0.522 0.683
Br 0.050 0.732 0.541
Br 0.539 0.557 0.525
Br 0.995 0.661 0.031
Br 0.878 0.183 0.678
Br 0.051 0.403 0.534
Br 0.523 0.242 0.523
Br 0.021 0.348 0.038
Br 0.909 0.866 0.687
Br 0.041 0.056 0.488
Br 0.543 0.884 0.529
Br 0.338 0.017 0.673
Br 0.225 0.533 0.342
Br 0.347 0.697 0.141
Br 0.891 0.533 0.238
Br 0.389 0.701 0.703
Br 0.232 0.177 0.337
Br 0.382 0.380 0.147
Br 0.888 0.178 0.216
Br 0.375 0.352 0.687
Br 0.219 0.864 0.361
Br 0.348 0.072 0.140
Br 0.878 0.854 0.188
Br 0.684 0.006 0.342
Br 0.593 0.529 0.015
Br 0.698 0.661 0.822
Br 0.208 0.503 0.869
Br 0.689 0.676 0.348
Br 0.589 0.214 0.028
Br 0.695 0.336 0.811
Br 0.194 0.155 0.818
Br 0.660 0.314 0.341
Br 0.556 0.845 0.012
Br 0.687 0.015 0.820
Br 0.223 0.833 0.862
Na has 6 Br at 2.81–3.20 Å; Ca has 6 Br at 2.76–3.03 Å; Cu has 3 or 4 Br at 2.36–2.72 Å; Hg has 3 to 5 Br at 2.44–3.13 Å (uncounted ones from 3.22); Pd has 4 Br at 2.42–2.48 Å.
Volume 27.34 Å³/atom. Energy +21.4 meV/atom.

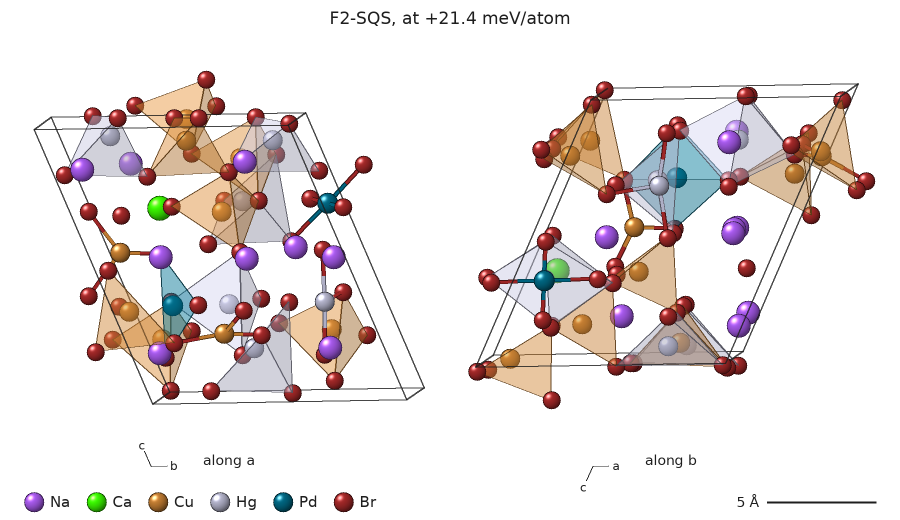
F2-SQS, at +21.4 meV/atom, seen along a (left) and along b (right), with its conventional cell outlined. Polyhedra are drawn round Cu, Hg and Pd where four to nine neighbours enclose it, and the bonds of Na and Ca are left out.

## Framework F3

Framework F3 was taken from state S5. In its cell of 63 atoms, Ca, Pd and Hg share sites, which gives 252 arrangements. With the shared sites taken as alike it has space group P1, and 1 symmetry operations map the cell on itself. Symmetry leaves 252 distinct ones, and all were relaxed. In 9 the atoms left the framework as they relaxed.

The lowest ordering of F3:
P1; a 11.890, b 12.462, c 14.339, α 106.5, β 104.9, γ 110.9
Na 0.893 0.075 0.867
Na 0.896 0.402 0.872
Na 0.398 0.584 0.861
Na 0.225 0.733 0.530
Na 0.737 0.912 0.525
Na 0.711 0.227 0.511
Na 0.900 0.732 0.848
Na 0.559 0.058 0.176
Na 0.237 0.409 0.517
Ca 0.554 0.733 0.191
Cu 0.540 0.599 0.448
Cu 0.539 0.169 0.895
Cu 0.224 0.122 0.678
Cu 0.488 0.351 0.327
Cu 0.571 0.388 0.052
Cu 0.173 0.427 0.210
Cu 0.185 0.376 0.943
Cu 0.193 0.132 0.202
Cu 0.184 0.681 0.935
Hg 0.215 0.800 0.211
Hg 0.558 0.374 0.690
Hg 0.964 0.924 0.342
Hg 0.912 0.228 0.329
Hg 0.865 0.549 0.352
Hg 0.201 0.026 0.935
Pd 0.554 0.070 0.693
Pd 0.567 0.733 0.689
Br 0.023 0.993 0.016
Br 0.773 0.144 0.690
Br 0.486 0.768 0.530
Br 0.999 0.994 0.536
Br 0.025 0.333 0.021
Br 0.788 0.468 0.695
Br 0.472 0.120 0.545
Br 0.980 0.309 0.524
Br 0.024 0.669 0.018
Br 0.790 0.820 0.694
Br 0.472 0.430 0.496
Br 0.973 0.655 0.545
Br 0.346 0.656 0.686
Br 0.121 0.805 0.360
Br 0.802 0.472 0.160
Br 0.324 0.658 0.239
Br 0.337 0.999 0.703
Br 0.125 0.147 0.348
Br 0.794 0.795 0.154
Br 0.335 0.026 0.231
Br 0.331 0.333 0.688
Br 0.112 0.473 0.356
Br 0.795 0.123 0.137
Br 0.313 0.324 0.186
Br 0.669 0.310 0.343
Br 0.431 0.483 0.023
Br 0.140 0.152 0.824
Br 0.648 0.371 0.892
Br 0.667 0.663 0.353
Br 0.426 0.797 0.033
Br 0.123 0.465 0.816
Br 0.642 0.684 0.839
Br 0.662 0.983 0.350
Br 0.458 0.163 0.033
Br 0.147 0.797 0.821
Br 0.629 0.024 0.846
Na has 6 Br at 2.82–3.07 Å; Ca has 6 Br at 2.85–2.91 Å; Cu has 3 or 4 Br at 2.34–2.74 Å; Hg has 2 or 4 Br at 2.43–2.87 Å (uncounted ones from 2.97); Pd has 4 Br at 2.44–2.46 Å.
Volume 27.66 Å³/atom. Energy +1.6 meV/atom.

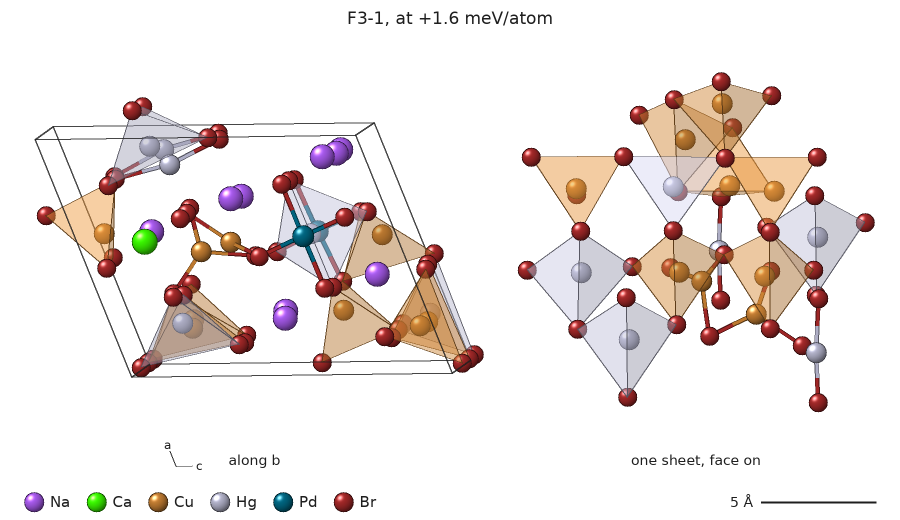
F3-1, at +1.6 meV/atom, seen along b (left) and as one sheet, face on (right), with its conventional cell outlined. Polyhedra are drawn round Cu and Hg where four to nine neighbours enclose it, and the bonds of Na and Ca are left out.

The special quasirandom structure of F3, relaxed:
P1; a 11.894, b 12.414, c 14.422, α 105.7, β 105.2, γ 111.3
Na 0.959 0.787 0.864
Na 0.973 0.467 0.870
Na 0.464 0.277 0.865
Na 0.322 0.814 0.531
Na 0.781 0.606 0.524
Na 0.786 0.284 0.527
Na 0.940 0.103 0.850
Na 0.610 0.105 0.159
Na 0.275 0.116 0.515
Ca 0.426 0.111 0.322
Cu 0.906 0.837 0.440
Cu 0.375 0.730 0.849
Cu 0.474 0.570 0.695
Cu 0.830 0.999 0.308
Cu 0.476 0.659 0.045
Cu 0.070 0.746 0.199
Cu 0.740 0.550 0.929
Cu 0.018 0.101 0.205
Cu 0.767 0.242 0.948
Hg 0.625 0.449 0.188
Hg 0.113 0.617 0.685
Hg 0.001 0.426 0.209
Hg 0.138 0.306 0.701
Hg 0.392 0.438 0.345
Hg 0.487 0.789 0.344
Pd 0.120 0.955 0.688
Pd 0.777 0.941 0.016
Br 0.001 0.028 0.021
Br 0.866 0.531 0.692
Br 0.047 0.761 0.534
Br 0.536 0.533 0.537
Br 0.986 0.679 0.017
Br 0.912 0.223 0.700
Br 0.057 0.416 0.540
Br 0.541 0.207 0.540
Br 0.015 0.355 0.026
Br 0.900 0.872 0.689
Br 0.002 0.053 0.474
Br 0.584 0.879 0.535
Br 0.338 0.035 0.684
Br 0.241 0.563 0.365
Br 0.355 0.684 0.154
Br 0.913 0.589 0.245
Br 0.392 0.717 0.686
Br 0.235 0.201 0.342
Br 0.360 0.369 0.156
Br 0.904 0.227 0.247
Br 0.354 0.356 0.686
Br 0.256 0.893 0.353
Br 0.341 0.015 0.110
Br 0.854 0.880 0.162
Br 0.657 0.039 0.339
Br 0.590 0.538 0.029
Br 0.686 0.673 0.837
Br 0.245 0.541 0.878
Br 0.685 0.675 0.342
Br 0.621 0.256 0.048
Br 0.698 0.334 0.831
Br 0.194 0.153 0.837
Br 0.655 0.348 0.344
Br 0.558 0.859 0.020
Br 0.700 0.016 0.882
Br 0.212 0.825 0.841
Na has 6 Br at 2.77–3.20 Å; Ca has 6 Br at 2.70–3.16 Å; Cu has 3 or 4 Br at 2.32–2.68 Å; Hg has 2 to 6 Br at 2.43–2.98 Å (uncounted ones from 3.06); Pd has 4 Br at 2.44–2.49 Å.
Volume 27.75 Å³/atom. Energy +26.6 meV/atom.

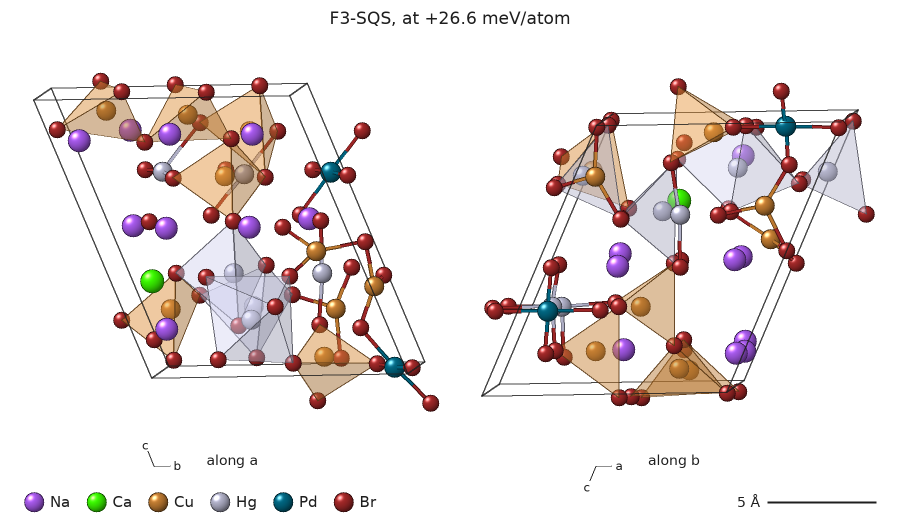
F3-SQS, at +26.6 meV/atom, seen along a (left) and along b (right), with its conventional cell outlined. Polyhedra are drawn round Cu and Hg where four to nine neighbours enclose it, and the bonds of Na and Ca are left out.

## Competing phases

426 phases of these elements were relaxed in the same potential. They are known or predicted structures, some with an element swapped. The lowest mixture of them with the composition Na9CaCu9Hg6Pd2Br36, by shares of the atoms, with formation energies in eV per atom:
0.2857 of HgBr2 (Cmc21), -0.5660
0.2857 of NaBr (Fm-3m), -1.8336
0.0952 of PdBr2 (C2/c), -0.3945
0.0476 of CaBr2 (R-3m), -2.3316
0.2857 of CuBr (F-43m), -0.4793
The mixture's formation energy is -0.9712 and that of the lowest state of Na9CaCu9Hg6Pd2Br36 is -0.9334 eV per atom, so the crystal lies 37.7 meV/atom above the mixture at 0 K, without zero-point energy. At 0 K in this potential, Na9CaCu9Hg6Pd2Br36 is unstable against decomposition into HgBr2, NaBr, PdBr2, CaBr2 and CuBr. A competing phase that the list lacks would raise that height.

Other phases, with the space group that each started in, its formation energy in eV per atom and its height in meV per atom above that mixture's plane, which isn't unique, as the mixture has fewer phases than elements:
HgPd2 (Pnma) -0.290, 0
Hg3Pd4 (R-3) -0.339, +1
Na6CaBr8 (Fm-3m) -1.932, +1
CaBr2 (P-3m1) -2.330, +2
HgPd3 (I4/mmm) -0.246, +2
Na2CaBr4 (Cmmm) -2.045, +2
PdBr2 (P21/c) -0.392, +2
Hg3Pd5 (Cmmm) -0.309, +3
CaBr2 (Pnnm) -2.327, +5
HgBr2 (Pnma) -0.558, +8
PdBr2 (R-3) -0.386, +8
CaBr2 (P42/mnm) -2.322, +10
Cu2HgBr4 (I-42m) -0.506, +11
HgPd (P4/mmm) -0.364, +12
Cu2HgBr4 (P-42m) -0.504, +13
Hg3Pd7 (C2/m) -0.260, +13
NaCaBr3 (Cmcm) -2.117, +16
Na2Ca3Br8 (C2/m) -2.162, +16
Na2PdBr4 (P4/ncc) -1.198, +18
Na2HgBr4 (Pnma) -1.270, +21
Na3Ca2Br7 (Cmc21) -2.061, +21
HgPd3 (P63/mmc) -0.224, +24
HgPd3 (Pm-3m) -0.222, +26
Hg2Pd5 (C2/c) -0.234, +32
Cu13Br15 (Cm) -0.450, +33
Hg2Pd3 (P4/mmm) -0.292, +33
CuHg3Pd4 (P4/mmm) -0.316, +34
Cu3Br4 (P-43m) -0.447, +40
HgBr2 (P3) -0.525, +41
CuHg2Pd3 (P4/mmm) -0.300, +42
HgPd5 (Cmmm) -0.163, +42
HgBr2 (R-3m) -0.524, +42
Na2PdBr4 (P4/mmm) -1.174, +43
Na2CuBr3 (Pnma) -1.339, +43
Hg3Pd13 (Amm2) -0.162, +53
CuBr (I4/m) -0.426, +53
CuHgPd2 (P4/mmm) -0.270, +54
Hg5Pd6 (P63/mmc) -0.296, +57
Na2HgBr4 (P21/c) -1.229, +62
CuHgPd2 (Fm-3m) -0.262, +62
Cu3PdBr8 (C2/m) -0.407, +64
HgPd7 (I4/mmm) -0.117, +66
HgPd8 (I4/mmm) -0.107, +69
Cu2HgPd3 (P4/mmm) -0.234, +73
NaHg2Br5 (P21/m) -0.807, +76
CuBr2 (C2/m) -0.415, +82
Ca4HgBr8 (C2/m) -2.118, +82
HgBr (I4/mmm) -0.497, +86
Hg6Pd5 (Immm) -0.309, +90
Cu4HgPd5 (P4/mmm) -0.201, +92
PdBr (R-3m) -0.233, +93
Cu4HgPd15 (P4/mmm) -0.111, +95
Cu2Br3 (Imm2) -0.394, +96
Pd3Br8 (P43212) -0.314, +105
CuPd3 (Pm-3m) -0.088, +108
CuPd7 (Fm-3m) -0.049, +108
CuPd5 (Cmmm) -0.060, +110
CuPd8 (I4/mmm) -0.041, +113
Cu2Pd7 (C2/m) -0.073, +114
HgPd (P213) -0.260, +116
CuPd2 (I4/mmm) -0.105, +116
CuPd3 (I4/mmm) -0.079, +117
Na2PdBr6 (P21/c) -0.947, +118
Cu3Pd13 (Amm2) -0.059, +118
CuPd (Pm-3m) -0.154, +118
Pd (Fm-3m) 0.000, +119
Cu3Pd7 (C2/m) -0.092, +119
CuPd4 (I4/mmm) -0.061, +120
Cu2Pd13 (P-1) -0.039, +122
Cu3Pd8 (C2/m) -0.080, +123
Cu2Br3 (R-3c) -0.366, +124
Na2PdBr5 (Cmcm) -1.005, +126
Cu3Pd5 (Cmmm) -0.107, +128
Cu2Pd3 (P4/mmm) -0.114, +128
Pd (P63/mmc) 0.014, +134
Cu2Pd5 (C2/c) -0.066, +141
PdBr3 (C2/c) -0.288, +141
Cu4Pd5 (I4/mmm) -0.113, +142
Cu4Pd3 (R-3) -0.150, +145
Ca2HgBr4 (R-3m) -1.943, +146
NaCu5Br12 (P-1) -0.500, +148
Pd (P63/mmc) 0.030, +149
Cu5Pd7 (C2/m) -0.098, +149
CuPd (R-3m) -0.122, +151
CuPd (P-6m2) -0.107, +166
Cu3Pd2 (P4/mmm) -0.136, +168
Hg3Pd2 (P4/mbm) -0.259, +169
Cu5Pd4 (Immm) -0.120, +169
Cu7Pd5 (C2/m) -0.129, +170
Cu5Pd3 (Cmmm) -0.136, +176
HgBr3 (C2) -0.375, +183
PdBr3 (P21/c) -0.242, +187
Cu2Pd (C2/m) -0.134, +190
Na2PdBr6 (Fm-3m) -0.875, +190
Cu7Pd3 (C2/m) -0.132, +202
Hg2Pd (P4/mmm) -0.249, +213
Cu3Pd (P4/mmm) -0.128, +222
Cu3Pd (P4mm) -0.128, +222
Cu3Pd (Pm-3m) -0.127, +223
Cu5Pd2 (C2/c) -0.107, +231
CaBr4 (P-1) -1.355, +257
PdBr4 (P2/c) -0.186, +263
CuBr3 (P-1) -0.240, +266
Hg5Pd2 (P4/mbm) -0.218, +269
NaHg6Pd6 (Immm) -0.319, +270
Cu4Pd (P42/m) -0.090, +275
Hg3Br2 (Fdd2) -0.317, +276
Cu13Pd3 (Amm2) -0.082, +286
Cu7Pd2 (P-31m) -0.068, +290
Cu5Pd (Cmmm) -0.085, +290
CuBr4 (C2/m) -0.194, +317
NaHg7Pd5 (Imm2) -0.307, +321
Cu7Pd (Fm-3m) -0.061, +327
Cu13Pd2 (P-1) -0.058, +327
Cu8Pd (I4/mmm) -0.057, +335
Hg2Br (C2/m) -0.263, +336
NaBr3 (R-3m) -0.838, +345
Cu6Pd (R-3m) -0.036, +346
NaBr3 (Pnma) -0.830, +353
CaHg6Pd6 (Immm) -0.426, +377
Hg4Pd (Im-3m) -0.149, +381
Cu19Pd (P4/mmm) -0.025, +386
Hg5Br2 (C2/c) -0.211, +393
CaCu4Pd8 (I4/mmm) -0.243, +418
Cu (Fm-3m) 0.000, +426
Cu (P63/mmc) 0.003, +430
Cu (P63/mmc) 0.008, +434
CaCu6Pd6 (Immm) -0.256, +451
Hg3Br (Imma) -0.151, +457
NaBr7 (P-1) -0.398, +459
NaPd8 (Immm) 0.007, +461
NaPd7 (Fm-3m) -0.030, +466
NaBr11 (P1) -0.267, +482
Na4Br3 (R-3m) -1.512, +508
Hg5Br (C2/m) -0.102, +515
Hg13Br3 (Amm2) -0.094, +520
Br2 (Cmce) 0.000, +532
Ca2Pd17 (R-3m) -0.190, +540
CaPd8 (I4/mmm) -0.211, +553
Hg6Br (P4/nbm) -0.064, +555
CaPd7 (Fm-3m) -0.274, +571
Hg13Br2 (R-3m) -0.045, +575
Hg8Br (I4/mmm) -0.044, +578
Hg7Br (I4/mmm) -0.039, +582
Br2 (Fddd) 0.056, +588
NaHg2Pd2 (P4/mbm) -0.330, +598
Hg (P-1) 0.000, +633
Hg (I4/mmm) 0.004, +638
Hg (P6/mmm) 0.006, +639
Hg (R-3m) 0.011, +644
CaHgPd4 (F-43m) -0.479, +694
Na2Hg4Pd3 (Fmmm) -0.283, +735
NaHg15 (P-6m2) -0.049, +741
CaPd5 (P6/mmm) -0.341, +747
CaPd5 (P-62m) -0.341, +747
NaHg12 (Im-3) -0.067, +759
NaHg11 (Cmmm) -0.077, +765
Br2 (Immm) 0.234, +766
NaHg11 (Pm-3m) -0.072, +770
NaHgPd2 (Fm-3m) -0.230, +772
NaHg8 (I4/mmm) -0.104, +808
CaCu13 (Fm-3c) 0.001, +820
Na2Hg17 (R-3m) -0.074, +823
CaCu12 (I4/mmm) -0.014, +836
Na2Hg13 (C2/m) -0.124, +843
NaHg7 (Fm-3m) -0.100, +846
Ca2Cu5Pd5 (Pmmm) -0.364, +852
CaHg15 (P-6m2) -0.109, +855
Ca2Cu15Pd2 (R-3m) -0.114, +859
NaHg2Pd (Fm-3m) -0.261, +870
NaHg6 (Pnma) -0.120, +870
CaCu11 (I41/amd) -0.013, +872
Na2Hg11 (Pm-3) -0.127, +891
NaHg5 (C2/m) -0.158, +892
Na2Hg13 (R-3m) -0.069, +898
Ca2Cu2HgPd5 (P4/mbm) -0.496, +898
CaHg12 (Im-3) -0.141, +900
CaCu3Pd2 (P6/mmm) -0.340, +901
CaHg11 (Pm-3m) -0.151, +924
Ca2Pd7 (R-3m) -0.474, +936
NaCaHg14 (P4/mmm) -0.181, +940
Na3Hg13 (Amm2) -0.161, +942
Na7Hg31 (P-6m2) -0.148, +947
Na2HgPd3 (R-3m) -0.257, +954
NaHg4 (C2/m) -0.172, +961
Ca2Cu17 (R-3m) -0.043, +963
NaHgPd (Imma) -0.315, +981
CaHg8 (I4/mmm) -0.222, +1000
Na3Hg11 (Immm) -0.161, +1009
Na5Hg19 (I4/m) -0.144, +1010
NaPd2 (Fd-3m) -0.108, +1016
Ca2Hg17 (R-3m) -0.175, +1016
Na2Hg7 (P-3m1) -0.163, +1027
Ca3HgPd8 (R3m) -0.587, +1027
CaPd3 (R-3m) -0.537, +1035
NaHg3 (P63/mmc) -0.217, +1042
NaHg3 (Fm-3m) -0.211, +1048
CaHg7 (I4/mmm) -0.245, +1050
NaHg3 (Pm-3m) -0.205, +1054
Ca3Hg2Pd7 (R-3m) -0.597, +1060
CaPd3 (Pm-3m) -0.509, +1063
Na2CuPd3 (R-3m) -0.107, +1068
Ca2Hg4Pd3 (Fmmm) -0.570, +1068
Na3CaPd8 (R3m) -0.281, +1076
CaHgPd2 (P4/mmm) -0.611, +1089
CaHg3Pd (Pm-3m) -0.495, +1095
Ca3Cu2Pd7 (R-3m) -0.527, +1096
CaCu4Pd (F-43m) -0.196, +1097
Na3Hg8 (R-3m) -0.216, +1099
CaHgPd2 (Fm-3m) -0.586, +1114
CaHg6 (Pnma) -0.266, +1124
Na2Hg5 (C2/m) -0.221, +1127
CaHg6 (R-3m) -0.258, +1132
NaCuPd (Imma) -0.086, +1140
NaCaPd4 (F-43m) -0.442, +1148
Ca2Hg13 (R-3m) -0.184, +1156
Na3Hg7 (C2/m) -0.217, +1167
CaHg5 (P6/mmm) -0.328, +1188
NaHg2 (P6/mmm) -0.271, +1196
CaHg2Pd (Cmcm) -0.593, +1236
CaHg2Pd (Pnma) -0.578, +1251
CaCu5 (P6/mmm) -0.089, +1255
NaCa3Pd8 (R3m) -0.568, +1255
NaCaHg6 (P-6m2) -0.339, +1269
Ca7Hg31 (P-6m2) -0.329, +1280
Ca3Hg13 (Amm2) -0.346, +1280
Na4Hg7 (Cmmm) -0.262, +1281
Br2 (Pm-3m) 0.758, +1290
CaHg4 (I4/m) -0.363, +1329
Na3Hg5 (P-62m) -0.224, +1347
Na2Hg3 (Cmcm) -0.258, +1376
CaPd2 (Fd-3m) -0.677, +1379
CaPd2 (P63/mmc) -0.658, +1398
Ca2Hg7 (P-3m1) -0.401, +1409
Na6Pd7 (R-3m) -0.086, +1425
Na3Hg4 (Immm) -0.239, +1466
Na5Hg7 (C2/m) -0.201, +1475
CaHg3 (P63/mmc) -0.470, +1488
CaHg3 (Cmcm) -0.469, +1488
CaHg3 (Pmmn) -0.458, +1500
Na4Hg5 (C2/m) -0.243, +1502
Ca2CuPd3 (R-3m) -0.603, +1505
Ca6Cu23 (Fm-3m) -0.055, +1510
Na5Hg6 (Immm) -0.226, +1545
CaHgPd (P-62m) -0.677, +1551
NaPd (P63/mmc) -0.072, +1555
CaHgPd (Pnma) -0.671, +1557
Ca2Cu7 (R-3m) -0.081, +1568
Ca2Cu7 (Cmcm) -0.063, +1587
Ca3Hg8 (C2/m) -0.467, +1611
NaHg (Cmcm) -0.256, +1628
NaHg (P-1) -0.253, +1631
NaHg (Pm-3m) -0.247, +1637
Ca2Hg5 (C2/m) -0.489, +1658
CaCuPd (Imma) -0.468, +1691
CaCu3 (R-3m) -0.076, +1726
Ca3Hg7 (C2/m) -0.468, +1754
Ca4Hg9 (P-43m) -0.476, +1787
Na6Hg5 (Cmmm) -0.211, +1787
Ca2Pd3 (Immm) -0.653, +1790
Na5Hg4 (C2/m) -0.204, +1819
CaHg2 (P6/mmm) -0.567, +1832
CaHg2 (Imma) -0.567, +1832
Ca2HgPd2 (Immm) -0.706, +1841
Na4Hg3 (I4/mmm) -0.210, +1853
Ca3Cu8 (Im-3m) -0.070, +1858
CaHg2 (I4/mmm) -0.526, +1873
CaHg2 (C2/m) -0.526, +1873
Na7Hg5 (C2/m) -0.185, +1907
Na3Hg2 (P42/mnm) -0.221, +1913
Ca2Cu2Br (P-6m2) -0.723, +1926
Ca2CuPd2 (Immm) -0.554, +1951
Na3Hg2 (P42/mnm) -0.173, +1961
Ca3HgPd3 (Cmcm) -0.672, +2011
Na5Hg3 (Cmmm) -0.186, +2011
Ca3Hg5 (Cmcm) -0.549, +2070
Ca3CuPd3 (Cmcm) -0.566, +2087
Na2Pd (I4/mcm) -0.042, +2088
Na4HgPd (I4/mcm) -0.120, +2095
Na2Hg (C2/m) -0.176, +2125
Na2Pd (P6/mmm) 0.008, +2138
NaCaHg2 (Fm-3m) -0.413, +2170
CaCu2 (Imma) -0.072, +2189
Ca2Hg3 (Cmcm) -0.560, +2192
CaCu2 (P63/mmc) -0.055, +2206
Na7Hg3 (C2/m) -0.163, +2222
CaCu2 (Fd-3m) -0.039, +2222
Ca2Cu2Pd (Immm) -0.307, +2259
Na5Hg2 (C2/c) -0.154, +2266
Na8Hg3 (R-3c) -0.165, +2288
Na5Pd2 (R-3m) 0.016, +2289
Na3Hg (P63/mmc) -0.140, +2370
Na3Hg (I4/mmm) -0.134, +2375
Na3Hg (Fm-3m) -0.134, +2375
CaPd (Pm-3m) -0.648, +2376
CaPd (Pnma) -0.647, +2377
CaPd (Cmcm) -0.646, +2378
Ca6HgPd5 (Immm) -0.636, +2432
Ca5HgPd4 (P4/mmm) -0.639, +2437
Ca4HgPd3 (Pmm2) -0.639, +2449
Ca3HgPd2 (P4/mmm) -0.634, +2477
Na7Hg2 (P-31m) -0.075, +2504
Na15Pd4 (I-43d) 0.014, +2514
Na4Pd (Ibam) -0.015, +2517
Ca2HgPd (P4/mmm) -0.624, +2529
Ca4CuPd3 (Pmm2) -0.533, +2530
Na4Hg (C2/m) -0.097, +2538
Ca2Cu3 (Cmce) -0.074, +2554
Ca3CuPd2 (Pnma) -0.479, +2596
Na5Hg (Cmmm) -0.081, +2636
Na5Pd (Pmma) 0.016, +2649
CaHg (Pm-3m) -0.622, +2660
Ca2CuPd (P21/m) -0.411, +2690
Ca6Pd5 (Immm) -0.596, +2692
CaHg (Cmcm) -0.583, +2698
Ca3Cu4 (Cmcm) -0.078, +2707
Na6Hg (R-3m) -0.060, +2718
Na6Pd (Cmcm) 0.014, +2718
Ca5Pd4 (Pnma) -0.622, +2725
Na13Hg2 (P-1) -0.066, +2735
Na13Pd2 (P-1) 0.013, +2746
Ca5Pd4 (C2/m) -0.589, +2759
Na7Hg (R-3m) -0.050, +2772
Na8Hg (I4/mmm) -0.048, +2809
Ca4Pd3 (C2/c) -0.603, +2837
Na8Pd (I4/mmm) 0.038, +2838
Ca4Pd3 (R-3m) -0.573, +2867
Ca4Cu3Pd (Pmm2) -0.250, +2890
Na12Hg (Im-3) -0.027, +2916
Na15Hg (P-6m2) -0.018, +2960
Ca6Hg5 (Immm) -0.539, +2984
Ca3Pd2 (R-3) -0.597, +3009
Ca5Hg4 (P21/c) -0.542, +3034
CaCu (Pnma) -0.093, +3085
CaCu (Pnma) -0.093, +3086
CaCu (P21/m) -0.092, +3086
CaCu (Cmcm) -0.092, +3087
Na (I-43d) 0.000, +3135
Na (P63/mmc) 0.000, +3135
Na (Im-3m) 0.000, +3135
Ca4Hg3 (R-3m) -0.500, +3160
Ca5Pd3 (I4/mcm) -0.563, +3188
Ca5Pd3 (I4/mcm) -0.528, +3223
Ca5HgPd2 (I4/mcm) -0.571, +3244
Ca3Hg2 (P4/mbm) -0.524, +3287
Ca3CuPd (P21/m) -0.324, +3343
Na11Ca (P6/mmm) 0.023, +3391
Ca5Cu4 (P21/c) -0.054, +3430
Ca5Hg3 (I4/mcm) -0.493, +3450
Ca5Hg3 (P63/mcm) -0.482, +3462
Na8Ca (I4/mmm) 0.028, +3474
Ca2Pd (Pnma) -0.495, +3498
Na7Ca (I4/mmm) 0.031, +3515
Ca2Pd (I4/mmm) -0.449, +3544
Na5Ca (Cmmm) 0.034, +3634
Ca3Cu2 (Cmc21) -0.075, +3654
Ca5Cu2Hg (I4/mcm) -0.230, +3662
Ca3Cu2 (P4/mbm) -0.056, +3672
Na13Ca3 (Amm2) 0.038, +3697
Ca7Pd3 (Pnma) -0.474, +3712
Ca2Hg (Pnma) -0.449, +3715
Na4Ca (Fmmm) 0.030, +3724
Ca7Pd3 (P63mc) -0.458, +3728
Ca2Hg (I4/mmm) -0.427, +3737
Ca5Pd2 (C2/c) -0.459, +3811
Ca5Cu3 (I4/mcm) -0.053, +3813
Ca7Hg3 (P63mc) -0.394, +3947
Na5Ca2 (I4/mmm) 0.019, +3952
Ca2Cu (Pnma) -0.065, +4030
Ca5Hg2 (C2/c) -0.384, +4033
Ca2Cu (I4/mcm) -0.022, +4073
Ca3Pd (Pnma) -0.402, +4076
Ca2Cu (Fddd) -0.013, +4082
Na2Ca (P63/mmc) 0.035, +4102
Na2Ca (Fd-3m) 0.038, +4105
Na5Ca3 (Cmmm) 0.023, +4207
Ca3Hg (Cmcm) -0.341, +4265
Ca3Hg (Pnma) -0.341, +4265
Na3Ca2 (R-3m) 0.026, +4279
Ca5Cu2 (C2/c) -0.035, +4323
NaCa6Cu2 (Immm) -0.015, +4382
Ca4Pd (Ibam) -0.275, +4493
Ca3Cu (Pnma) -0.033, +4521
NaCa (Fd-3m) 0.038, +4571
Ca5Pd (Pnma) -0.265, +4696
Ca5Pd (Pmma) -0.230, +4731
Na4Ca5 (I4/mmm) 0.054, +4742
Ca4Cu (C2/m) 0.003, +4832
Na2Ca3 (R-3m) 0.025, +4837
Ca5Hg (P4/mmm) -0.207, +4841
Na3Ca5 (P4/mmm) 0.016, +4898
Ca13Pd2 (P-1) -0.181, +4974
NaCa2 (P4/nmm) 0.021, +5019

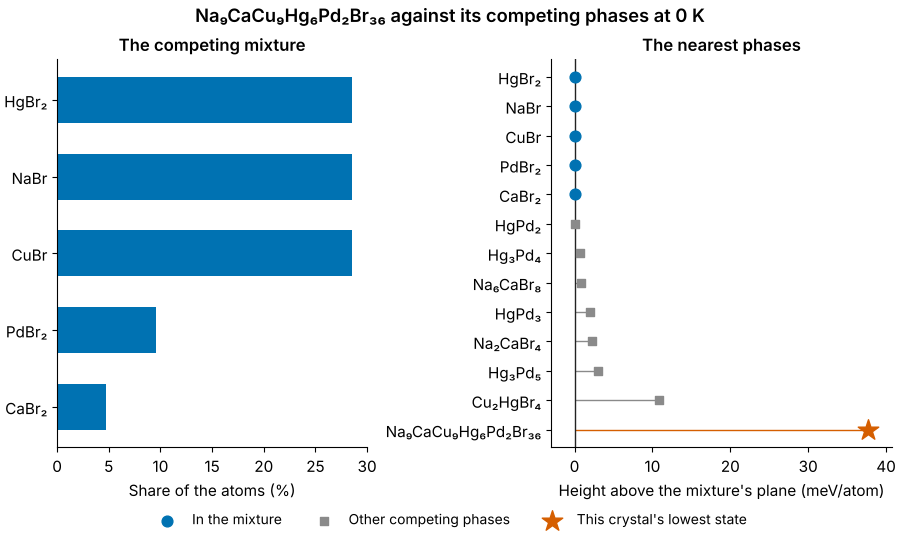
At 0 K the lowest state of Na9CaCu9Hg6Pd2Br36 lies 37.7 meV/atom above the lowest mixture of the competing phases that were tried, which by shares of the atoms is 29% HgBr2, 29% NaBr, 29% CuBr, 10% PdBr2 and 4.8% CaBr2. On the right, the lowest form of each nearby phase is set against a plane through the mixture's energies. With fewer phases than elements that plane isn't unique, so the other phases' heights depend on its choice.

## The polymorphs against temperature

A polymorph is one ordered structure, or one framework with all its orderings, and states of nearly the same structure count as one. Its free energy is its static energy, with the free energy of its own orderings if it has any, plus harmonic vibrations, which for a framework are interpolated between those of up to three orderings. The symmetry copies of a framework's lowest ordering don't count as entropy in it, though some may remain where its symmetry wasn't found. Polymorphs don't mix: at each temperature the crystal takes the one of lowest free energy. The harmonic estimate flatters floppy frameworks, above all when hot, and knows nothing of melting. Orderings are worked out for only a few frameworks at most, so any other polymorph has no entropy of mixing, and its free energy is an upper bound.

The polymorphs in order of free energy at 300 K, with the space group (at a tolerance of its own, so it can differ from the other tables') and the volume in Å³/atom of the lowest state, and the energy in meV per atom above the products: static, and then the free energy at 100, 300, 600 and 900 K:
F1, P1, 27.42: +37.7; +36.7, +35.0, +41.7, +80.9 (orderings of one framework)
S7, P1, 27.54: +39.5; +38.3, +36.1, +42.0, +80.6
S15, P1, 27.67: +40.0; +38.6, +36.2, +41.8, +80.0
F3, P1, 27.66: +39.3; +38.2, +36.3, +42.7, +81.5 (orderings of one framework)
S10, P1, 27.80: +39.8; +38.5, +36.3, +42.2, +80.7
F2, P1, 27.38: +39.0; +38.0, +36.5, +43.3, +82.7 (orderings of one framework)
S6, P1, 27.35: +39.5; +38.5, +36.9, +43.4, +82.4
S14, P1, 27.54: +40.0; +38.9, +37.0, +43.4, +82.4
S17, P1, 27.37: +40.1; +39.0, +37.2, +43.8, +83.0
S57, P1, 27.83: +41.6; +40.1, +37.3, +42.3, +79.8
S89, P1, 27.71: +42.3; +40.5, +37.3, +41.8, +78.8
S20, P1, 27.46: +40.3; +39.2, +37.3, +43.8, +82.7
S11, P1, 27.36: +39.9; +39.0, +37.5, +44.4, +83.9
S46, P1, 27.41: +41.4; +40.0, +37.6, +43.1, +81.3
S42, P1, 27.58: +41.2; +39.9, +37.6, +43.3, +81.6
S12, P1, 27.19: +39.9; +39.0, +37.8, +45.0, +84.9
S116, P1, 27.59: +42.8; +41.3, +38.5, +43.6, +81.3
S150, P1, 27.54: +43.2; +41.6, +38.8, +43.9, +81.5
S194, P1, 27.90: +43.7; +42.0, +39.1, +43.8, +81.2
S174, P1, 27.51: +43.4; +42.1, +39.7, +45.3, +83.5
S439, P1, 27.47: +45.6; +44.0, +41.2, +46.1, +83.6
S894, P1, 27.37: +48.6; +46.2, +42.0, +44.8, +80.2
S1261, P1, 27.49: +50.1; +47.9, +44.1, +47.5, +83.4

Would Na9CaCu9Hg6Pd2Br36 split into other compounds? At each temperature in K, its lowest polymorph, that polymorph's free energy in meV per atom above the products', so that it splits where this is positive, and the reaction:
0 (static): S1, +37.7; Na9CaCu9Hg6Pd2Br36 → 6 HgBr2 + 9 NaBr + 2 PdBr2 + CaBr2 + 9 CuBr
100: F1, +36.7; Na9CaCu9Hg6Pd2Br36 → CaBr2 + 2 PdBr2 + 6 HgBr2 + 9 NaBr + 9 CuBr
200: F1, +35.9; Na9CaCu9Hg6Pd2Br36 → CaBr2 + 2 PdBr2 + 6 HgBr2 + 9 NaBr + 9 CuBr
300: F1, +35.0; Na9CaCu9Hg6Pd2Br36 → CaBr2 + 2 PdBr2 + 6 HgBr2 + 9 NaBr + 9 CuBr
450: F1, +33.7; Na9CaCu9Hg6Pd2Br36 → CaBr2 + 2 PdBr2 + 6 HgBr2 + 9 NaBr + 9 CuBr
600: F1, +41.7; Na9CaCu9Hg6Pd2Br36 → 2 PdBr2 + 8 NaBr + 9 CuBr + NaCaBr3 + 6 HgBr2 (gas)
750: S89, +60.4; 2 Na9CaCu9Hg6Pd2Br36 → 4 PdBr2 + 15 NaBr + 18 CuBr + Na3Ca2Br7 + 12 HgBr2 (gas)
900: S89, +78.8; 2 Na9CaCu9Hg6Pd2Br36 → 4 PdBr2 + 15 NaBr + 18 CuBr + Na3Ca2Br7 + 12 HgBr2 (gas)

In this potential, at 100, 200, 300 and 450 K Na9CaCu9Hg6Pd2Br36 is unstable, and would split into CaBr2, CuBr, HgBr2, NaBr and PdBr2; at 600 K it is unstable, and would split into CuBr, NaBr, NaCaBr3, PdBr2 and HgBr2 gas; at 750 and 900 K it is unstable, and would split into CuBr, Na3Ca2Br7, NaBr, PdBr2 and HgBr2 gas. The products are the lowest mixture of the competing phases at each temperature, as ordered harmonic solids or ideal gases at 1 bar. There are no liquids, so a temperature at which a gas appears is rough. They form no solid solutions, which flatters a hot crystal. Nothing here says how fast it would split. Among the products at 0 K, CaBr2 came from a known structure with an element swapped.

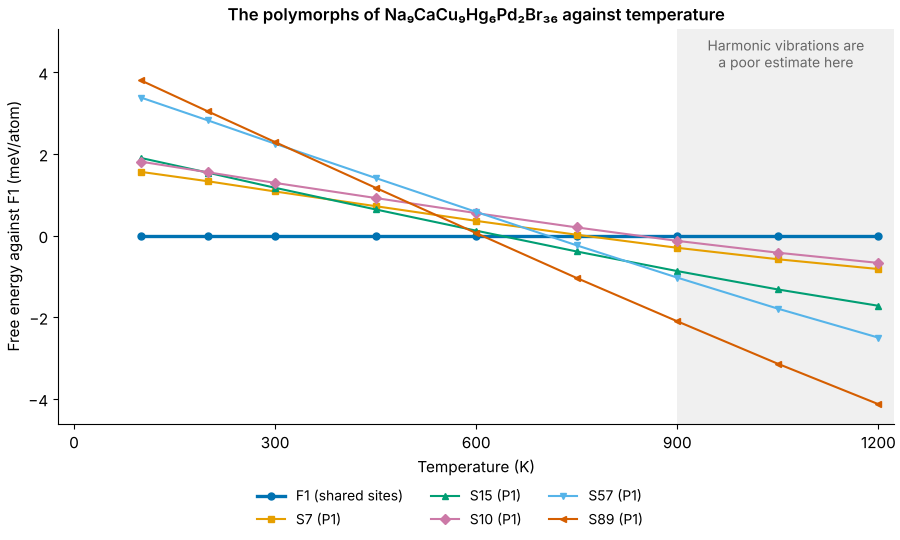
The free energies of the 6 polymorphs that come nearest to the lowest at some temperature up to 900 K, each with harmonic vibrations and any orderings of its own. The lowest is F1 from 100 to 600 K and S89 from 750 to 900 K. The next is S7 at 300 K, 1.1 meV/atom higher, and S57 at 900 K, 1.1 meV/atom higher.

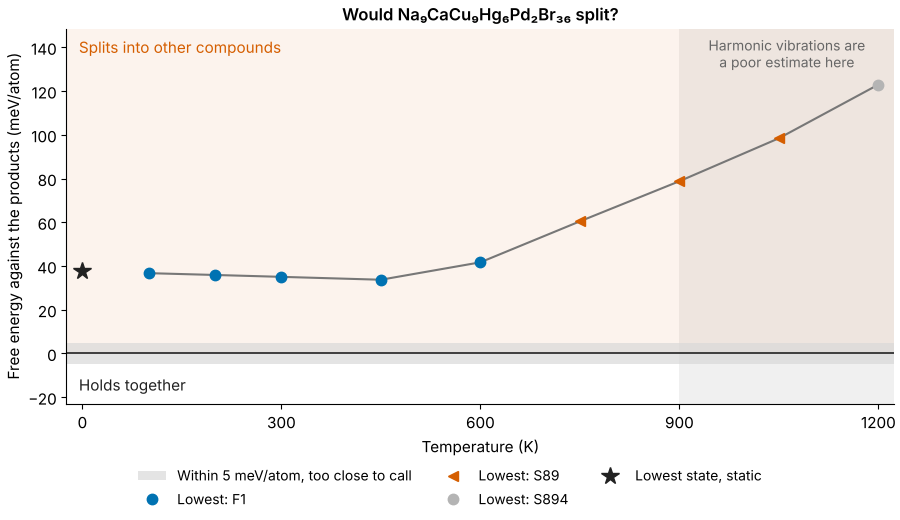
The free energy of the lowest polymorph against the lowest products at each temperature, in the learned potential with harmonic vibrations on both sides. It lies at +35.0 meV/atom at 300 K and +78.8 at 900 K. The products are CaBr2, CuBr, HgBr2, NaBr and PdBr2 at 300 K, and CuBr, Na3Ca2Br7, NaBr, PdBr2 and HgBr2 gas at 900 K. By 1200 K they are CuBr, Na3Ca2Br7, NaBr, Pd, Br2 gas and HgBr2 gas. They form no solid solutions, and nothing is allowed to melt.
